# Phonon polaritons: CuBPbBr7, polymorph S4

The nominal charges in CuBPbBr7 are Cu +2, B +3, Pb +2 and Br -1.

The modes are from r²SCAN+rVV10 with a Hubbard U of 3.57 eV on Cu, and the response to a field from HSE06, in our DFT code. The log of the vibrations tells of the spins and the U.

Light and a polar vibration of the same frequency mix into a phonon polariton. Its wave vector is k = 2πν√ε(ν), where ε(ν) is ε∞ plus each mode's S/(ν₀² − ν²). The strengths S follow from the Born charges and the modes, and are printed in the log of the infrared spectrum.

With ε∞ of 3.674, 4.062 and 3.493 along x, y and z, and without damping, these give the following. A dash marks a negative permittivity, at which no wave travels. Only the diagonal is used, which is approximate in a crystal of this low symmetry.

| cm⁻¹ | ε xx | ε yy | ε zz | k/2π along x, y, z's fields (cm⁻¹) |
| --- | --- | --- | --- | --- |
| 15.4 | 9.75 | 6.90 | 4.92 | 48 40 34 |
| 30.4 | 11.67 | 7.90 | 6.21 | 104 85 76 |
| 45.4 | 14.67 | 7.30 | 9.48 | 174 123 140 |
| 60.4 | 34.98 | 8.84 | 4.06 | 357 180 122 |
| 75.4 | 7.48 | 16.68 | 4.57 | 206 308 161 |
| 90.4 | 0.72 | -5.32 | 4.48 | 77 – 191 |
| 105.4 | 7.42 | 2.07 | 5.12 | 287 151 239 |
| 120.4 | -7.07 | 5.72 | 9.34 | – 288 368 |
| 135.4 | 0.02 | 2.93 | 3.39 | 19 232 249 |
| 150.4 | 1.52 | 4.12 | 7.26 | 185 305 405 |
| 165.4 | 2.19 | 3.72 | 1.00 | 245 319 165 |
| 180.4 | 2.64 | 4.29 | 2.62 | 293 374 292 |
| 195.4 | 3.02 | 4.84 | 3.05 | 339 430 341 |
| 210.4 | 3.51 | 6.01 | 3.28 | 394 516 381 |
| 225.4 | 16.10 | 47.38 | 3.63 | 904 1552 429 |
| 240.4 | 2.85 | 5.05 | 3.88 | 406 540 474 |
| 255.4 | 2.21 | 1.84 | 0.89 | 380 347 241 |
| 270.4 | 2.97 | 3.06 | 3.17 | 466 473 481 |
| 285.4 | 3.12 | 3.35 | 3.33 | 504 523 521 |
| 300.4 | 3.22 | 3.52 | 3.41 | 539 564 555 |
| 315.4 | 3.30 | 3.64 | 3.46 | 573 602 586 |
| 330.4 | 3.38 | 3.72 | 3.49 | 607 637 617 |
| 345.4 | 3.47 | 3.79 | 3.52 | 644 672 648 |
| 360.4 | 4.02 | 3.84 | 3.54 | 723 706 679 |
| 375.4 | 3.23 | 3.87 | 3.56 | 674 739 708 |
| 390.4 | 3.37 | 3.91 | 3.58 | 716 772 739 |
| 405.4 | 3.42 | 3.94 | 3.60 | 750 805 769 |
| 420.4 | 3.46 | 3.97 | 3.61 | 782 838 799 |
| 435.4 | 3.48 | 3.99 | 3.63 | 813 870 829 |
| 450.4 | 3.51 | 4.02 | 3.64 | 843 903 859 |
| 465.4 | 3.53 | 4.04 | 3.65 | 874 935 890 |
| 480.4 | 3.54 | 4.06 | 3.67 | 904 967 920 |
| 495.4 | 3.56 | 4.07 | 3.68 | 934 1000 951 |
| 510.4 | 3.57 | 4.09 | 3.70 | 965 1032 981 |
| 525.4 | 3.59 | 4.11 | 3.71 | 995 1065 1012 |
| 540.4 | 3.60 | 4.12 | 3.73 | 1025 1097 1044 |
| 555.4 | 3.61 | 4.14 | 3.75 | 1055 1130 1075 |
| 570.4 | 3.62 | 4.16 | 3.77 | 1086 1163 1107 |
| 585.4 | 3.63 | 4.18 | 3.79 | 1116 1197 1140 |
| 600.4 | 3.65 | 4.20 | 3.81 | 1147 1230 1173 |
| 615.4 | 3.66 | 4.22 | 3.84 | 1177 1264 1206 |
| 630.4 | 3.67 | 4.24 | 3.88 | 1208 1299 1241 |
| 645.4 | 3.69 | 4.27 | 3.92 | 1239 1334 1277 |
| 660.4 | 3.70 | 4.30 | 3.96 | 1271 1370 1315 |
| 675.4 | 3.72 | 4.34 | 4.03 | 1303 1407 1355 |
| 690.4 | 3.75 | 4.39 | 4.10 | 1336 1447 1399 |
| 705.4 | 3.78 | 4.45 | 4.21 | 1371 1489 1447 |
| 720.4 | 3.82 | 4.54 | 4.36 | 1408 1535 1504 |
| 735.4 | 3.89 | 4.66 | 4.60 | 1450 1588 1577 |
| 750.4 | 4.01 | 4.88 | 5.02 | 1502 1658 1682 |
| 765.4 | 4.31 | 5.37 | 6.09 | 1589 1773 1889 |
| 780.4 | 1.85 | -76.11 | -205.14 | 1061 – – |
| 795.4 | 2.22 | 3.75 | 0.60 | 1184 1541 617 |
| 810.4 | 3.25 | 6.82 | 4.72 | 1461 2117 1760 |
| 825.4 | 3.81 | 0.30 | -0.30 | 1611 453 – |
| 840.4 | 3.21 | 2.49 | 1.78 | 1506 1326 1122 |
| 855.4 | 3.37 | 3.08 | 2.35 | 1570 1501 1310 |
| 870.4 | 3.43 | 3.34 | 2.62 | 1612 1590 1408 |
| 885.4 | 3.47 | 3.48 | 2.78 | 1649 1652 1477 |
| 900.4 | 3.49 | 3.58 | 2.90 | 1683 1703 1532 |
| 915.4 | 3.51 | 3.65 | 2.98 | 1716 1748 1579 |
| 930.4 | 3.53 | 3.70 | 3.04 | 1748 1789 1622 |
| 945.4 | 3.54 | 3.74 | 3.09 | 1779 1828 1661 |
| 960.4 | 3.55 | 3.77 | 3.13 | 1810 1865 1699 |
| 975.4 | 3.56 | 3.80 | 3.16 | 1840 1900 1734 |
| 990.4 | 3.57 | 3.82 | 3.19 | 1870 1935 1769 |
| 1005.4 | 3.57 | 3.84 | 3.21 | 1901 1969 1802 |
| 1020.4 | 3.58 | 3.85 | 3.23 | 1930 2003 1835 |
| 1035.4 | 3.58 | 3.87 | 3.25 | 1960 2036 1867 |

Where some of the whole tensor's principal values are negative and others positive the crystal is hyperbolic, and guides light on cones. These are the ranges over which the number of negative values stays the same, leaving out those narrower than 3 cm⁻¹:

| From (cm⁻¹) | To (cm⁻¹) | Signs |
| --- | --- | --- |
| 66 | 70 | one principal value negative |
| 70 | 74 | one principal value negative |
| 83 | 89 | two negative |
| 89 | 98 | one principal value negative |
| 115 | 124 | one principal value negative |
| 124 | 130 | two negative |
| 130 | 137 | one principal value negative |
| 160 | 163 | one principal value negative |
| 228 | 236 | one principal value negative |
| 788 | 794 | one principal value negative |
| 794 | 799 | one principal value negative |
| 818 | 827 | one principal value negative |

A flat face binds a surface polariton near where ε rises through −1, and a small sphere resonates where it rises through −2. Taking each axis as if it were isotropic, and leaving out crossings that lie within 1 cm⁻¹ of a mode with strength along that axis:

| Axis | ε = −1 (cm⁻¹) | ε = −2 (cm⁻¹) |
| --- | --- | --- |
| x | 87, 130 | 86 |
| y | 95, 233, 824 | 94, 823 |
| z | 161, 792, 824 | 161, 791, 823 |

With a break of under 0.5 cm⁻¹ taken as none, the widest band in which ε is under −1 is 113.7–130.3 cm⁻¹ along x, 83.2–95.3 cm⁻¹ along y and 786.3–792.5 cm⁻¹ along z. Such a band can end within 1 cm⁻¹ of a mode, and so at a crossing that the table leaves out.

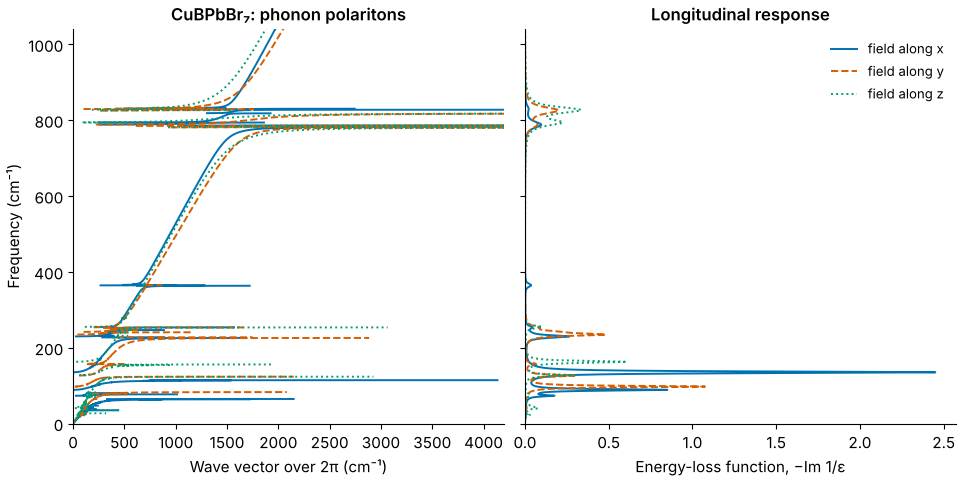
Left: the dispersion of light in polymorph S4 of CuBPbBr7, without damping, for a field along each Cartesian axis. No wave travels where a curve is missing. Right: the energy-loss function with the assumed widths, which peaks at the longitudinal frequencies.

The widest ranges over which it is hyperbolic without a break, on a grid with steps of 0.17 cm⁻¹, are 115–137, 81–98 and 785–799 cm⁻¹.
